# The orderings of K2TlAgHg2Sb6O18 on framework F2

The nominal charges in K2TlAgHg2Sb6O18 are K +1, Tl +1, Ag +1, Hg +1, Sb +5 and O -2. This lists ways in which its elements can be arranged on one framework, each relaxed, atoms and cell together. These energies come from a learned interatomic potential, not from DFT, and are for static structures at zero pressure.

Framework F2 was taken from state S2815. In its cell of 60 atoms, K, Ag, Hg and Tl share sites, which gives 207900 arrangements. With the shared sites taken as alike it has space group Pmma, and 16 symmetry operations map the cell on itself. 1431 distinct ones were relaxed. A lattice cluster expansion proposed most of them, by importance sampling, but every energy is the potential's own.

The mean cell, in Å and degrees: a 7.931, b 7.925, c 11.980, α 90.0, β 90.0, γ 90.0
Its other atoms, in fractional coordinates:
Sb 0.248 0.750 0.167
Sb 0.750 0.750 0.833
Sb 0.249 0.750 0.833
Sb 0.748 0.750 0.500
Sb 0.252 0.750 0.500
Sb 0.752 0.750 0.167
Sb 0.248 0.250 0.167
Sb 0.751 0.250 0.833
Sb 0.249 0.250 0.833
Sb 0.748 0.250 0.500
Sb 0.252 0.250 0.500
Sb 0.752 0.250 0.167
O 0.758 0.000 0.504
O 0.249 0.753 0.333
O 0.264 0.000 0.164
O 0.277 0.748 0.668
O 0.723 0.746 0.668
O 0.751 0.753 0.333
O 0.243 0.000 0.504
O 0.500 0.753 0.493
O 0.221 0.748 0.999
O 0.780 0.750 0.999
O 0.000 0.752 0.814
O 0.736 0.000 0.165
O 0.000 0.745 0.511
O 0.748 0.000 0.833
O 0.500 0.741 0.150
O 0.000 0.765 0.176
O 0.252 0.000 0.833
O 0.500 0.747 0.854
O 0.751 0.500 0.500
O 0.249 0.247 0.333
O 0.238 0.500 0.165
O 0.277 0.252 0.668
O 0.722 0.252 0.667
O 0.751 0.247 0.333
O 0.249 0.500 0.501
O 0.500 0.247 0.492
O 0.220 0.252 0.999
O 0.780 0.250 0.999
O 0.001 0.248 0.814
O 0.763 0.500 0.165
O 0.000 0.255 0.511
O 0.752 0.501 0.836
O 0.500 0.259 0.150
O 0.000 0.235 0.176
O 0.247 0.500 0.834
O 0.500 0.254 0.855
The shared sites:
1 0.000 0.000 0.335
2 0.500 0.000 0.666
3 0.500 0.000 0.331
4 0.500 0.000 0.000
5 0.000 0.000 0.665
6 0.000 0.000 0.000
7 0.000 0.500 0.337
8 0.500 0.500 0.668
9 0.500 0.500 0.333
10 0.500 0.500 0.001
11 0.000 0.500 0.665
12 0.000 0.500 0.000

Each line gives the elements on the shared sites in that order, the space group before relaxing if it isn't P1, the number of arrangements that symmetry makes the same as this one, the relaxed volume in Å³/atom, and the energy in meV per atom above the lowest state of K2TlAgHg2Sb6O18 that the search found. These are the 100 lowest of the 1431, in no order.

K K Hg Ag Hg Ag Tl Hg K K Hg Tl, Pmm2, ×4, 12.58, +170.0
K Hg K K Ag Hg Tl Hg K Hg Tl Ag, Pmm2, ×4, 12.59, +168.3
K Hg Tl Ag K Hg K Hg Tl K Ag Hg, Pmm2, ×4, 12.59, +168.0
K Hg Ag K Ag Hg Tl K K Hg Tl Hg, Pmm2, ×4, 12.58, +170.2
Tl Hg Tl K Hg Hg Ag K K Hg K Ag, Pmm2, ×4, 12.58, +169.4
Hg Hg Hg Tl K K Hg K K Tl Ag Ag, Pmm2, ×4, 12.60, +169.8
K Hg Ag Ag Hg K Tl K Tl K Hg Hg, Pmm2, ×4, 12.59, +169.8
Tl K K Ag Hg Hg K Ag Tl Hg Hg K, Pmm2, ×4, 12.60, +168.2
K Ag Hg Tl K Hg Hg Ag K K Hg Tl, Pmm2, ×4, 12.56, +170.1
Tl Ag K Ag Hg K Tl K K Hg Hg Hg, Pmm2, ×4, 12.61, +169.1
Tl Hg K Ag Hg K Tl K K Hg Hg Ag, Pmm2, ×4, 12.60, +168.5
K Hg K Ag Hg K K Tl Tl Ag Hg Hg, Pmm2, ×4, 12.59, +169.0
K Hg Hg Hg Hg K Tl Tl K Ag K Ag, Pmm2, ×4, 12.91, +168.7
Ag Tl Hg Hg Tl K Ag K K Hg K Hg, Pmm2, ×4, 12.61, +167.9
Tl Hg K Hg Hg K Tl K K Ag Hg Ag, Pmm2, ×4, 12.60, +167.8
Tl K K Hg Ag Hg Tl Ag K Hg Hg K, Pmm2, ×4, 12.60, +169.0
Tl Hg K Hg Hg K Tl K Ag K Ag Hg, Pmm2, ×4, 12.58, +167.5
K Hg Tl Ag Hg K Tl K K Hg Ag Hg, Pmmn, ×2, 12.60, +167.3
Tl Hg K Ag Hg Tl K K K Ag Hg Hg, Pmm2, ×4, 12.61, +168.3
K Hg Tl Hg Ag K K K Tl Ag Hg Hg, Pmm2, ×4, 12.59, +167.2
Ag Hg K Ag K K Tl K Tl Hg Hg Hg, Pmm2, ×4, 12.58, +167.9
Tl Hg K Ag Hg K Tl K Ag K Hg Hg, Pmm2, ×4, 12.59, +167.2
Tl K Tl Ag Ag Hg K Hg K Hg Hg K, Pmm2, ×4, 12.60, +167.4
K Hg K Hg Hg K Tl K Tl Ag Hg Ag, Pmm2, ×4, 12.59, +167.9
K Ag K Hg Hg K Tl K Tl Ag Hg Hg, Pmm2, ×4, 12.59, +167.7
K K Tl Ag Hg Hg Tl Hg K Ag Hg K, Pmm2, ×4, 12.62, +167.6
Tl Hg K Ag Hg K K Tl K Ag Hg Hg, Pmm2, ×4, 12.61, +168.3
Hg Hg K Tl K K Ag Hg Hg Tl K Ag, Pmm2, ×4, 12.58, +169.4
Hg Hg K Ag K K Tl K Tl Ag Hg Hg, Pmm2, ×4, 12.55, +168.4
Tl Hg Tl Ag Hg K K K Ag K Hg Hg, Pmm2, ×4, 12.60, +168.5
Tl Hg K K Ag Hg K Hg Tl Ag K Hg, Pmmn, ×2, 12.60, +167.3
K Hg K Ag Hg Tl K K Tl Ag Hg Hg, Pmm2, ×4, 12.59, +167.8
Tl K K Hg Ag Ag Tl Hg K Hg Hg K, Pmm2, ×4, 12.59, +168.1
Tl Hg Tl Hg Hg K K K K Hg Ag Ag, Pmm2, ×4, 12.61, +169.5
K K Tl Hg Hg Ag Tl Hg K Hg Ag K, Pmm2, ×4, 12.61, +169.2
Tl K K Ag Hg Hg K Hg Tl Hg Ag K, Pmmn, ×2, 12.60, +168.2
K K Tl K K Tl Hg Ag Ag Hg Hg Hg, Pmm2, ×4, 13.10, +170.2
K Hg K Hg Hg K Tl K Tl Hg Ag Ag, Pmm2, ×4, 12.59, +168.7
Hg K Hg Tl Hg K Tl Hg Ag K Ag K, Pmm2, ×4, 12.59, +169.4
K K Tl Ag Hg Hg Tl Hg K Hg Ag K, Pmmn, ×2, 12.62, +168.3
K Hg K Ag Hg Tl K Ag Tl K Hg Hg, Pmm2, ×4, 12.60, +170.3
Tl Hg Tl Hg Ag K K K Hg K Hg Ag, Pmm2, ×4, 12.55, +169.6
Ag Hg K Ag Hg K Tl K Tl K Hg Hg, Pmm2, ×4, 12.59, +167.9
Hg K Ag Tl Hg K K Ag Hg Tl Hg K, Pmm2, ×4, 12.59, +167.9
K Hg K Ag Hg K Tl K Tl Hg Hg Ag, Pmm2, ×4, 12.59, +167.9
Hg K K Hg Tl Ag Hg K Hg Ag Tl K, Pmm2, ×4, 12.59, +169.1
Hg K K Hg Hg Tl Ag Hg Ag K K Tl, Pmm2, ×4, 12.55, +168.4
Tl Hg K Ag Hg K Tl K K Ag Hg Hg, Pmm2, ×4, 12.60, +166.5
Tl K K Hg Hg Hg Tl Ag K Hg Ag K, Pmm2, ×4, 12.60, +169.1
Tl Ag K Ag Hg K K K Tl Hg Hg Hg, Pmm2, ×4, 12.61, +169.8
Tl Hg K Ag Hg K K K Tl Hg Hg Ag, Pmm2, ×4, 12.62, +170.2
Ag Hg Tl K Ag K K K Tl Hg Hg Hg, Pmm2, ×4, 12.60, +170.4
K Hg Tl Ag Hg K K K Tl Ag Hg Hg, Pmm2, ×4, 12.59, +167.7
K Tl K Ag Hg Hg K Hg Tl Hg Ag K, Pmm2, ×4, 12.60, +170.1
Ag Hg K Hg Ag Tl K K Tl Hg Hg K, Pmm2, ×4, 12.58, +169.8
Tl Hg K Hg Hg K Tl K K Ag Ag Hg, Pmm2, ×4, 12.61, +167.9
K Hg Tl K Hg Hg K Ag Tl Hg K Ag, Pmm2, ×4, 12.61, +168.7
Tl K Tl Ag Hg Hg K Hg K Hg Ag K, Pmm2, ×4, 12.60, +167.4
Tl Hg Tl K Ag Ag K Hg K Hg K Hg, Pmm2, ×4, 12.61, +169.3
K Hg Tl Hg Hg K K K Tl Ag Ag Hg, Pmm2, ×4, 12.60, +167.4
K Hg Tl Hg Ag K K K Tl Hg Hg Ag, Pmm2, ×4, 12.60, +167.7
Tl Hg K Hg Ag K Tl K K Hg Hg Ag, Pmm2, ×4, 12.60, +168.6
Tl Hg K Ag Hg K Tl K K Hg Ag Hg, Pmm2, ×4, 12.60, +168.4
Hg Ag Hg Tl K K Ag Hg K K Hg Tl, Pmm2, ×4, 12.60, +169.3
Ag Hg K Ag K Hg Tl K Tl K Hg Hg, Pmm2, ×4, 12.58, +169.7
Tl Hg K Hg Hg K K K Tl Ag Hg Ag, Pmm2, ×4, 12.61, +169.9
Tl Hg K Ag Hg Tl K K Hg K Ag Hg, Pmm2, ×4, 12.56, +170.3
Hg Ag Hg Tl K Hg K K Ag Hg Tl K, Pmm2, ×4, 12.59, +170.4
K Hg K Ag Hg K Tl Tl K Ag Hg Hg, Pmm2, ×4, 12.60, +168.5
K Ag Tl Hg Hg K K K Tl Hg Hg Ag, Pmm2, ×4, 12.60, +169.3
K K K Hg Hg Hg K Hg Tl Ag Ag Tl, Pmm2, ×4, 12.59, +168.7
K Hg K Ag Hg Tl Tl K K Ag Hg Hg, Pmm2, ×4, 12.61, +167.9
Tl K K Ag Ag Hg K Hg Tl Hg Hg K, Pmm2, ×4, 12.60, +167.2
K Hg K Ag Hg K Tl K Tl Hg Ag Hg, Pmm2, ×4, 12.59, +168.0
Hg Tl Hg K K Ag Hg Tl Hg K Ag K, Pmm2, ×4, 12.63, +169.8
K Ag K Hg Ag K Tl K Tl Hg Hg Hg, Pmm2, ×4, 12.61, +168.9
Tl K K Hg Ag Ag K Hg Tl Hg Hg K, Pmm2, ×4, 12.60, +168.1
K K Tl Ag Ag Hg Tl Hg K Hg Hg K, Pmm2, ×4, 12.62, +168.2
Tl K K Hg Ag Hg K Hg Tl Hg Ag K, Pmm2, ×4, 12.60, +167.5
Hg Tl Hg Ag K Tl Ag K K Hg K Hg, Pmm2, ×4, 12.59, +170.0
Hg Hg K Ag K K Tl K Tl Hg Hg Ag, Pmm2, ×4, 12.55, +169.7
Ag K Ag K Hg Tl K Hg Hg K Hg Tl, Pmm2, ×4, 12.60, +167.8
Hg K K Hg Ag K Ag Tl Tl Hg K Hg, Pmm2, ×4, 12.58, +170.2
K Hg K Ag Hg K Tl Ag Tl K Hg Hg, Pmm2, ×4, 12.59, +169.2
K Hg K Ag Hg K Tl K Tl Ag Hg Hg, Pmm2, ×4, 12.59, +166.4
K Hg K Hg Ag Tl K K Tl Ag Hg Hg, Pmm2, ×4, 12.60, +168.4
K Hg Ag K Hg Tl Hg Tl Ag K Hg K, Pmm2, ×4, 12.61, +168.3
Hg Ag K Tl Hg K Hg Hg Ag K K Tl, Pmm2, ×4, 12.61, +167.5
Ag K Hg Hg Tl K Hg Tl K Hg K Ag, Pmm2, ×4, 12.61, +168.8
Tl Hg K Ag K Hg K K Hg Tl Hg Ag, Pmm2, ×4, 12.55, +169.6
Hg K K Ag Hg Tl K Hg Hg Tl Ag K, Pmm2, ×4, 12.58, +168.2
Tl Hg Tl Ag Hg K K K K Ag Hg Hg, Pmm2, ×4, 12.61, +167.4
Tl Tl K Ag Hg Hg K Hg K Hg Ag K, Pmm2, ×4, 12.60, +169.7
Ag Ag K Hg Hg K K Hg Hg K Tl Tl, Pmm2, ×4, 12.56, +170.1
K Ag Tl Hg Ag K K Tl K Hg Hg Hg, Pmm2, ×4, 12.61, +170.2
K K Tl Hg Ag Hg Tl Hg K Ag Hg K, Pmmn, ×2, 12.60, +169.7
Tl K K Ag Hg Hg Ag K Tl Hg Hg K, Pmm2, ×4, 12.58, +169.9
Ag K Hg Hg Tl K Ag Tl K Hg K Hg, Pmm2, ×4, 12.62, +167.6
Tl Hg Tl Hg Hg K K K K Ag Ag Hg, Pmm2, ×4, 12.60, +167.8
K K K Ag Hg Hg Tl Ag Tl Hg Hg K, Pmm2, ×4, 12.60, +168.0

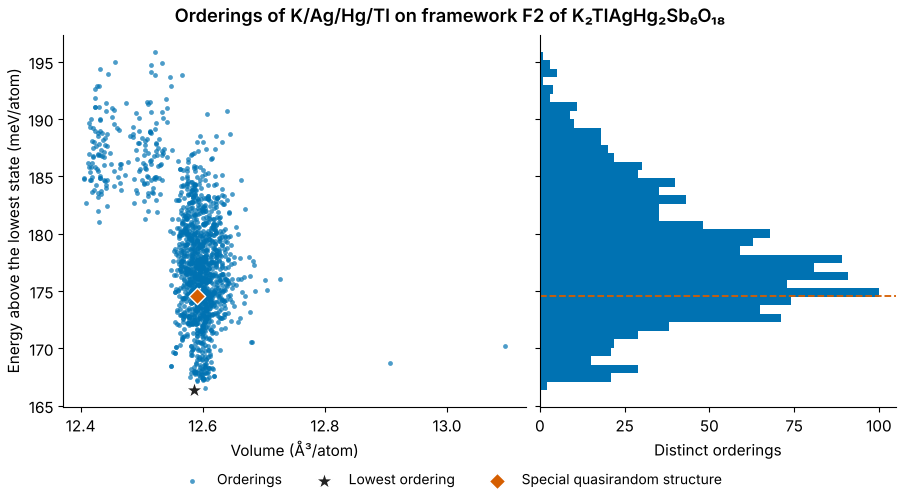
A sample of 1,431 orderings of K/Ag/Hg/Tl in the 60-atom cell of framework F2, weighted towards low energies, lies from +166.4 to +195.9 meV/atom once relaxed. The special quasirandom structure lies at +174.6.
